# The orderings of LiScAlPbBr9 on framework F1

The nominal charges in LiScAlPbBr9 are Li +1, Sc +3, Al +3, Pb +2 and Br -1. This lists ways in which its elements can be arranged on one framework, each relaxed, atoms and cell together. These energies come from a learned interatomic potential, not from DFT, and are for static structures at zero pressure.

Framework F1 was taken from state S1. In its cell of 52 atoms, Li and Pb share sites, which gives 70 arrangements. With the shared sites taken as alike it has space group P1, and 2 symmetry operations map the cell on itself. Symmetry leaves 38 distinct ones, and all were relaxed. In 1 the atoms left the framework as they relaxed.

The mean cell, in Å and degrees: a 9.902, b 10.246, c 16.320, α 77.7, β 86.8, γ 93.6
Its other atoms, in fractional coordinates:
Sc 0.083 0.256 0.885
Sc 0.704 0.531 0.109
Sc 0.588 0.759 0.885
Sc 0.205 0.032 0.107
Al 0.188 0.433 0.382
Al 0.086 0.857 0.604
Al 0.691 0.939 0.381
Al 0.592 0.361 0.606
Br 0.082 0.405 0.265
Br 0.051 0.204 0.738
Br 0.732 0.584 0.253
Br 0.847 0.835 0.842
Br 0.120 0.283 0.044
Br 0.051 0.323 0.500
Br 0.891 0.830 0.393
Br 0.330 0.670 0.930
Br 0.228 0.653 0.382
Br 0.021 0.499 0.846
Br 0.764 0.290 0.141
Br 0.042 0.635 0.603
Br 0.958 0.623 0.060
Br 0.385 0.455 0.605
Br 0.720 0.479 0.489
Br 0.667 0.509 0.946
Br 0.444 0.456 0.153
Br 0.703 0.377 0.723
Br 0.584 0.911 0.264
Br 0.556 0.703 0.738
Br 0.240 0.087 0.249
Br 0.343 0.333 0.840
Br 0.623 0.784 0.044
Br 0.558 0.826 0.500
Br 0.387 0.323 0.397
Br 0.829 0.166 0.932
Br 0.731 0.158 0.382
Br 0.524 0.000 0.843
Br 0.266 0.789 0.140
Br 0.550 0.139 0.601
Br 0.460 0.121 0.055
Br 0.882 0.952 0.605
Br 0.216 0.971 0.487
Br 0.164 0.007 0.945
Br 0.945 0.959 0.150
Br 0.203 0.880 0.719
The shared sites:
1 0.777 0.702 0.554
2 0.895 0.892 0.998
3 0.010 0.684 0.218
4 0.277 0.598 0.782
5 0.273 0.193 0.564
6 0.396 0.392 0.000
7 0.515 0.175 0.210
8 0.777 0.097 0.786

Each line gives the elements on the shared sites in that order, the space group before relaxing if it isn't P1, the number of arrangements that symmetry makes the same as this one, the relaxed volume in Å³/atom, and the energy in meV per atom above the lowest state of LiScAlPbBr9 that the search found. 

Pb Li Pb Li Pb Li Li Pb, ×2, 30.73, +22.8
Li Pb Pb Li Pb Li Pb Li, ×2, 30.74, +16.5, left the framework
Pb Pb Li Li Pb Pb Li Li, ×1, 31.07, +32.9
Li Pb Pb Li Pb Pb Li Li, ×2, 31.21, +27.8
Pb Pb Pb Li Li Li Li Pb, ×2, 30.85, +23.0
Li Pb Pb Pb Pb Li Li Li, ×2, 30.96, +21.9
Li Pb Li Pb Li Pb Li Pb, ×1, 31.60, +27.6
Li Li Li Pb Pb Pb Li Pb, ×2, 31.12, +27.2
Li Li Pb Pb Li Pb Li Pb, ×2, 31.18, +15.8
Pb Li Pb Pb Pb Li Li Li, ×2, 30.79, +22.6
Li Li Pb Pb Li Li Pb Pb, ×1, 30.59, 0.0
Pb Pb Pb Pb Li Li Li Li, ×2, 31.06, +20.2
Pb Pb Pb Li Li Pb Li Li, ×2, 31.26, +26.8
Li Pb Pb Li Pb Li Li Pb, ×2, 30.91, +21.6
Li Li Pb Li Li Pb Pb Pb, ×2, 31.09, +13.3
Pb Pb Li Li Pb Li Li Pb, ×2, 31.05, +33.2
Pb Li Pb Li Pb Li Pb Li, ×1, 30.47, +16.1
Pb Li Pb Li Pb Pb Li Li, ×2, 30.92, +26.5
Pb Li Pb Pb Li Li Li Pb, ×2, 30.72, +14.2
Li Li Pb Pb Pb Pb Li Li, ×2, 30.98, +22.0
Li Pb Pb Pb Li Pb Li Li, ×2, 31.48, +23.9
Li Pb Li Pb Pb Li Li Pb, ×2, 31.12, +28.0
Li Pb Li Li Pb Pb Li Pb, ×2, 31.37, +29.8
Pb Li Pb Li Li Li Pb Pb, ×2, 30.53, +8.8
Li Li Pb Li Pb Pb Pb Li, ×2, 30.80, +18.5
Pb Li Pb Li Li Pb Li Pb, ×2, 31.09, +22.4
Li Pb Pb Li Li Pb Pb Li, ×1, 31.43, +24.1
Pb Li Li Li Pb Pb Li Pb, ×2, 31.13, +33.0
Li Pb Pb Li Li Li Pb Pb, ×2, 31.00, +13.1
Li Li Pb Li Pb Pb Li Pb, ×2, 31.08, +21.3
Pb Pb Pb Li Pb Li Li Li, ×2, 30.80, +26.7
Li Pb Pb Li Li Pb Li Pb, ×2, 31.52, +25.4
Pb Pb Li Li Li Pb Li Pb, ×2, 31.40, +31.1
Li Li Pb Li Pb Li Pb Pb, ×2, 30.60, +8.1
Li Pb Pb Pb Li Li Li Pb, ×2, 31.03, +16.0
Li Li Pb Pb Pb Li Li Pb, ×2, 30.64, +14.1
Pb Li Pb Pb Li Pb Li Li, ×2, 31.07, +20.2
Pb Li Li Pb Pb Li Li Pb, ×1, 30.85, +31.8

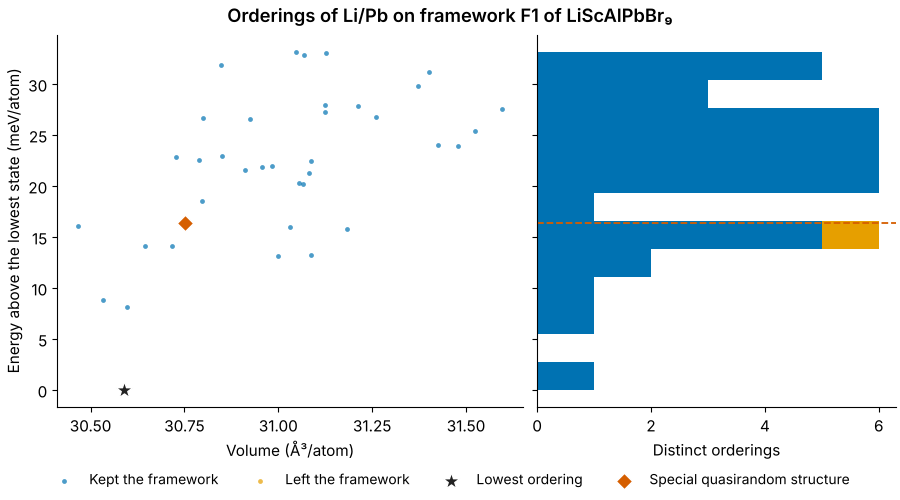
The 38 distinct orderings of Li/Pb in the 52-atom cell of framework F1 lie from 0.0 to +33.2 meV/atom once relaxed. The special quasirandom structure lies at +16.4. The mean over all arrangements is +21.8. In 1 the atoms left the framework.
